# Inelastic neutron scattering: Co12PbO19, polymorph S1

The nominal charges in Co12PbO19 are Co +3, Pb +2 and O -2.

The phonons here are calculated in the learned interatomic potential that was used for the structure search.

A neutron that creates a phonon loses that phonon's energy, so the scattering at each momentum transfer Q maps the spectrum. For one mode of angular frequency ω and eigenvector e, the strength is |Σ b·exp(−Q·U·Q/2)·(Q·e)/√m|²·(n + 1)·ħ/(2ω). Σ runs over the primitive cell's N atoms, b is the natural element's coherent scattering length in pymatgen's table, U the atom's mean square displacement, m its mass and n the mode's occupation. The dynamical matrix is taken at Q with the atoms' positions in its phases, so e already holds the phase factor through which the atoms interfere. S(Q, E) is the sum of the strengths in an energy bin, averaged over the directions of Q, and divided by N and by the bin's width. Modes under 0.1 THz are left out.

## Polymorph S1

The phonons are the learned potential's, from a supercell of 3520 atoms. In each of 40 shells of Q, 0.25 1/Å thick, 100 vectors were drawn at random. The table gives S(Q, E) in thousandths of fm² per meV and atom, averaged over ranges of Q in 1/Å. Empty rows are skipped. Below the optical modes the scattering comes from few of the vectors, and is the least sure. Warming fills the low modes, but its thermal factor also weakens every one-phonon line, so the warm spectrum can lie under the cold one at high energies.

| Energy (meV) | 20 K, Q 0 to 2 | 20 K, Q 2 to 4 | 20 K, Q 4 to 6 | 20 K, Q 6 to 8 | 20 K, Q 8 to 10 | 300 K, Q 2 to 10 |
| --- | --- | --- | --- | --- | --- | --- |
| 0.0 to 2.4 | 0.0 | 0.2 | 0.2 | 7.4 | 2.1 | 21.4 |
| 2.4 to 4.9 | 0.1 | 1.3 | 2.0 | 2.7 | 6.0 | 15.9 |
| 4.9 to 7.3 | 0.9 | 7.7 | 22.3 | 33.5 | 57.9 | 97.0 |
| 7.3 to 9.7 | 1.1 | 7.8 | 21.0 | 38.3 | 60.9 | 80.9 |
| 9.7 to 12.2 | 0.3 | 4.6 | 11.1 | 21.0 | 33.0 | 42.1 |
| 12.2 to 14.6 | 0.2 | 3.3 | 10.9 | 19.0 | 25.5 | 31.6 |
| 14.6 to 17.1 | 0.3 | 5.1 | 13.0 | 27.2 | 35.2 | 38.7 |
| 17.1 to 19.5 | 0.3 | 4.4 | 11.0 | 20.8 | 28.8 | 28.0 |
| 19.5 to 21.9 | 0.4 | 8.5 | 22.3 | 40.9 | 54.7 | 47.3 |
| 21.9 to 24.4 | 0.3 | 5.4 | 12.8 | 23.9 | 33.3 | 27.8 |
| 24.4 to 26.8 | 0.4 | 6.0 | 14.9 | 30.0 | 39.7 | 31.6 |
| 26.8 to 29.2 | 0.3 | 4.2 | 10.5 | 21.4 | 28.5 | 21.7 |
| 29.2 to 31.7 | 0.4 | 6.1 | 15.3 | 29.1 | 37.5 | 28.1 |
| 31.7 to 34.1 | 0.6 | 4.8 | 12.4 | 24.3 | 32.5 | 22.4 |
| 34.1 to 36.5 | 0.5 | 4.7 | 12.1 | 23.2 | 33.2 | 21.6 |
| 36.5 to 39.0 | 0.4 | 3.7 | 9.1 | 18.4 | 24.6 | 16.0 |
| 39.0 to 41.4 | 0.2 | 1.9 | 5.0 | 10.1 | 12.8 | 8.4 |
| 41.4 to 43.8 | 0.4 | 3.4 | 8.5 | 17.4 | 23.8 | 14.3 |
| 43.8 to 46.3 | 0.5 | 3.6 | 9.4 | 17.7 | 25.9 | 14.9 |
| 46.3 to 48.7 | 0.3 | 2.3 | 5.8 | 10.9 | 16.3 | 9.3 |
| 48.7 to 51.2 | 0.5 | 4.0 | 10.6 | 20.4 | 30.0 | 16.8 |
| 51.2 to 53.6 | 0.7 | 5.0 | 12.9 | 23.5 | 36.5 | 19.8 |
| 53.6 to 56.0 | 0.1 | 0.4 | 1.2 | 2.2 | 3.2 | 1.8 |
| 56.0 to 58.5 | 0.3 | 2.0 | 5.0 | 9.8 | 14.6 | 7.7 |
| 58.5 to 60.9 | 0.4 | 3.4 | 8.4 | 15.4 | 24.7 | 12.7 |
| 60.9 to 63.3 | 0.6 | 8.4 | 22.7 | 38.1 | 58.7 | 31.8 |
| 63.3 to 65.8 | 1.2 | 13.9 | 37.1 | 64.4 | 100.5 | 53.4 |
| 65.8 to 68.2 | 1.9 | 12.7 | 34.4 | 59.3 | 92.9 | 48.9 |
| 68.2 to 70.6 | 1.2 | 9.2 | 24.4 | 43.5 | 68.5 | 35.5 |
| 70.6 to 73.1 | 1.5 | 8.8 | 22.6 | 41.7 | 65.9 | 33.6 |
| 73.1 to 75.5 | 1.7 | 10.5 | 28.1 | 50.0 | 82.1 | 41.1 |
| 75.5 to 77.9 | 1.9 | 8.8 | 23.3 | 42.1 | 68.0 | 34.0 |
| 77.9 to 80.4 | 1.3 | 6.6 | 16.4 | 33.4 | 49.7 | 25.3 |
| 80.4 to 82.8 | 1.1 | 7.1 | 18.1 | 33.3 | 51.6 | 26.1 |
| 82.8 to 85.3 | 1.3 | 6.6 | 17.4 | 33.3 | 51.3 | 25.7 |
| 85.3 to 87.7 | 0.9 | 3.7 | 10.0 | 18.5 | 30.6 | 14.8 |
| 87.7 to 90.1 | 0.8 | 2.6 | 7.3 | 14.7 | 22.6 | 11.1 |
| 90.1 to 92.6 | 0.2 | 0.5 | 1.5 | 2.8 | 3.9 | 2.0 |
| 92.6 to 95.0 | 0.1 | 0.1 | 0.4 | 0.6 | 1.1 | 0.5 |

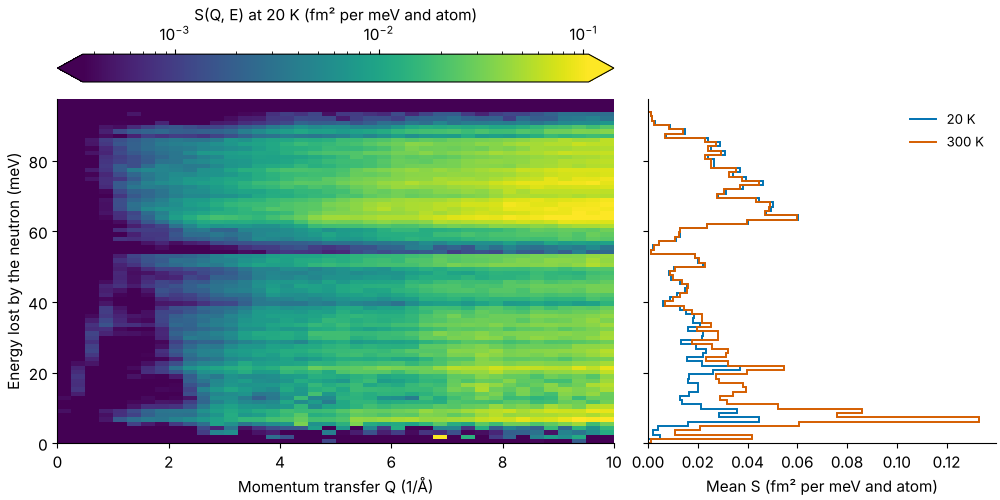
The coherent one-phonon scattering by a powder of S1 at 20 K (left, on a logarithmic scale), and its mean over Q from 2 to 10 1/Å at two temperatures (right). The speckle comes from sampling 100 vectors in each shell of Q.

These are the peaks of the mean spectrum at 20 K. A peak is a bin, 1.22 meV wide, that stands over three combined standard errors above the dip between it and any higher one. The search starts after the first bin that lies wholly above 0.1 THz, and at most the ten highest are listed.

| Energy (meV) | THz | S (fm² per meV and atom) | Standard error of S over ten batches of directions |
| --- | --- | --- | --- |
| 6.7 | 1.62 | 0.0445 | ±0.0017 |
| 9.1 | 2.21 | 0.0356 | ±0.0008 |
| 21.3 | 5.15 | 0.0371 | ±0.0009 |
| 26.2 | 6.33 | 0.0233 | ±0.0006 |
| 63.9 | 15.46 | 0.0604 | ±0.0005 |
| 67.6 | 16.34 | 0.0503 | ±0.0005 |
| 73.7 | 17.82 | 0.0461 | ±0.0006 |
| 77.3 | 18.70 | 0.0370 | ±0.0004 |
| 82.2 | 19.88 | 0.0308 | ±0.0004 |
| 84.6 | 20.47 | 0.0290 | ±0.0002 |

## Limits

As a test, six supercells were drawn from the harmonic phonons' own distribution of displacements, with zero-point motion. This is the rms force that the harmonic constants miss in them, as a share of the whole, at the first of 100, 300 and 600 K where it passes 40%. The test's supercell is smaller than the phonons', and has harmonic constants of its own. A large share need not shift an element's mean frequency much.

| T (K) | All atoms of S1 | O | Co | Pb |
| --- | --- | --- | --- | --- |
| 600 | 26% | 26% | 25% | 50% |

The bars cover the sampling alone. Incoherent scattering, absorption, scattering by several phonons and the modes' widths are left out, as is which Q and E an instrument can reach. For Pb in S1 50% of the rms force isn't harmonic at 600 K, so that element's motion is rough from there. No separate long-range electric term is added to the phonons, so the splitting of longitudinal from transverse optical modes is missing at Γ and rough near it. The potential has no spins, and magnetic scattering is left out.
